# The statistical mechanics of Na4Li4In5Cu5P6

The nominal charges in Na4Li4In5Cu5P6 are Na +1, Li +1, In +1, Cu +1 and P -3. This works out the orderings within each of its polymorphs, which polymorph is lowest at each temperature, and whether it would split into other compounds. These energies come from a learned interatomic potential, not from DFT, and are for static structures at zero pressure. Heights are in meV per atom above the lowest state that the search found. A structure is given by its space group, its conventional cell in Å and degrees, and one atom of each site, with its Wyckoff position and fractional coordinates. Wave vectors and meshes refer to the primitive cell that was calculated, which isn't always the one printed. An atom's neighbours are those within 1.2 times the distance of its nearest, with each distance scaled by the two atoms' covalent radii, and any within the sum of those radii.

## Exchanges

The energy in eV to exchange two atoms and relax, from the cheapest to the dearest exchange tried:
In S5, in a cell of 48 atoms: Li with Na, -0.04 to 0.99; Li with Cu, 0.25 to 0.48; Li with In, 0.71 to 1.76; Na with Cu, 1.21 to 2.38; Na with In, 1.01 to 1.83; Cu with In, 0.26 to 2.06.
In S17, in a cell of 48 atoms: Li with Na, 0.07 to 1.17; Li with Cu, 0.09 to 0.77; Li with In, 0.15 to 1.91; Na with Cu, 1.14 to 2.10; Na with In, 0.91 to 1.94; Cu with In, 0.00 to 1.06.
In S18, in a cell of 48 atoms: Li with Na, 0.04 to 1.08; Li with Cu, -0.02 to 0.76; Li with In, 1.02 to 2.04; Na with Cu, 0.93 to 1.92; Na with In, 1.04 to 1.73; Cu with In, -0.03 to 2.10.
In S19, in a cell of 48 atoms: Li with Na, 0.24 to 1.00; Li with Cu, 0.23 to 0.86; Li with In, 0.48 to 2.24; Na with Cu, 0.73 to 1.58; Na with In, 0.65 to 1.75; Cu with In, 0.44 to 1.54.
In S23, in a cell of 48 atoms: Li with Na, 0.18 to 1.06; Li with Cu, 0.18 to 0.88; Li with In, 0.68 to 1.73; Na with Cu, 1.02 to 1.79; Na with In, 1.06 to 1.90; Cu with In, 0.05 to 2.00.
In S24, in a cell of 48 atoms: Li with Na, -0.11 to 0.90; Li with Cu, 0.04 to 0.79; Li with In, 0.63 to 1.89; Na with Cu, 0.93 to 2.21; Na with In, 0.72 to 1.72; Cu with In, -0.33 to 1.85.
In S36, in a cell of 48 atoms: Li with Na, 0.10 to 0.98; Li with Cu, 0.06 to 0.94; Li with In, 0.75 to 1.69; Na with Cu, 1.02 to 2.02; Na with In, 1.23 to 1.70; Cu with In, 0.00 to 1.89.
In S37, in a cell of 48 atoms: Li with Na, 0.08 to 0.82; Li with Cu, 0.20 to 0.94; Li with In, 0.57 to 1.67; Na with Cu, 0.87 to 2.28; Na with In, 0.46 to 1.88; Cu with In, -0.01 to 1.15.
In S39, in a cell of 48 atoms: Li with Na, -0.07 to 1.05; Li with Cu, 0.10 to 0.87; Li with In, 0.89 to 1.93; Na with Cu, 0.92 to 1.68; Na with In, 1.22 to 2.12; Cu with In, 0.10 to 1.89.
In S42, in a cell of 48 atoms: Li with Na, 0.44 to 1.19; Li with Cu, 0.30 to 0.80; Li with In, 1.17 to 2.23; Na with Cu, 0.42 to 1.55; Na with In, 0.69 to 1.99; Cu with In, 0.25 to 1.42.
In S43, in a cell of 48 atoms: Li with Na, 0.08 to 1.06; Li with Cu, -0.39 to 0.78; Li with In, 0.22 to 1.91; Na with Cu, 0.74 to 1.93; Na with In, 0.78 to 2.31; Cu with In, -0.06 to 1.30.
In S44, in a cell of 48 atoms: Li with Na, 0.23 to 1.08; Li with Cu, 0.15 to 0.78; Li with In, 0.81 to 2.33; Na with Cu, 0.61 to 1.77; Na with In, 1.09 to 2.17; Cu with In, -0.01 to 1.95.
In S4248, in a cell of 48 atoms: Li with Na, -0.35 to 0.83; Li with Cu, 0.01 to 0.37; Li with In, -0.74 to 0.80; Na with Cu, -0.15 to 0.71; Na with In, -0.51 to 0.62; Cu with In, -0.37 to 1.24.

## Framework F1

Framework F1 was taken from state S5. In its cell of 48 atoms, Li, Na, Cu and In share sites, which gives 17376729335674909200 arrangements. With the shared sites taken as alike it has space group Pm, and 2 symmetry operations map the cell on itself. 3711 distinct ones were relaxed. A lattice cluster expansion proposed most of them, by importance sampling, but every energy is the potential's own. In 3133 the atoms left the framework as they relaxed. Most random orderings don't keep this framework.

At 300 K, kT = 0.02585 eV. For F1, the 10 largest terms g exp(−ΔE/kT), with ΔE in eV for the cell of 48 atoms above its lowest ordering, and g the number of arrangements that an ordering stands for:
2.008 × exp(−0.0000/0.02585) = 2.008
18.98 × exp(−0.1852/0.02585) = 0.01467
1 × exp(−0.1417/0.02585) = 0.004157
1.23 × exp(−0.1478/0.02585) = 0.004045
1 × exp(−0.1875/0.02585) = 0.0007072
1 × exp(−0.2086/0.02585) = 0.000313
1 × exp(−0.2117/0.02585) = 0.0002774
10.32 × exp(−0.2726/0.02585) = 0.000272
15.64 × exp(−0.2874/0.02585) = 0.0002322
1 × exp(−0.2242/0.02585) = 0.0001712
The other 3701 orderings add 0.0002383.
Z = 2.033, so F = −kT ln Z = -0.0183 eV for the cell, or -0.38 meV/atom. The mean ΔE is 0.0022 eV, so S = ln Z + ⟨ΔE⟩/kT = 0.709 + 0.084 = 0.794 k for the cell, against ln 17376729335674909200 = 44.302 k for a random arrangement.

At 900 K, kT = 0.07756 eV. For F1, the 10 largest terms g exp(−ΔE/kT), with ΔE in eV for the cell of 48 atoms above its lowest ordering, and g the number of arrangements that an ordering stands for:
2820 × exp(−0.4410/0.07756) = 9.562
4.39e+06 × exp(−1.0737/0.07756) = 4.268
3.208e+05 × exp(−0.8950/0.07756) = 3.124
2.008 × exp(−0.0000/0.07756) = 2.008
18.98 × exp(−0.1852/0.07756) = 1.742
847.3 × exp(−0.5409/0.07756) = 0.7931
216.3 × exp(−0.4873/0.07756) = 0.4036
15.64 × exp(−0.2874/0.07756) = 0.3844
10.32 × exp(−0.2726/0.07756) = 0.3072
1.23 × exp(−0.1478/0.07756) = 0.1829
The other 3701 orderings add 1.462.
Z = 24.24, so F = −kT ln Z = -0.2472 eV for the cell, or -5.15 meV/atom. The mean ΔE is 0.5539 eV, so S = ln Z + ⟨ΔE⟩/kT = 3.188 + 7.142 = 10.330 k for the cell, against ln 17376729335674909200 = 44.302 k for a random arrangement.

For F1 against temperature: the mean energy and the free energy of the arrangements (meV/atom above the lowest state, without vibrations), their entropy and heat capacity (k per atom), the lowest ordering's share, and the Warren–Cowley parameters of nearest shared sites (Li-Na, Li-Cu, Li-In, Na-Cu, Na-In, Cu-In), which are negative where unlike neighbours are commoner than by chance. Where the atoms' sizes differ much, that shell can miss the longer bonds, and since the parameters are normalised by the overall composition they can then pass their usual bounds. An ordering's symmetry copies count as arrangements here. A random arrangement's entropy is 0.923 k per atom.
100 K: E 0.0, F -0.1, S 0.015, C 0.000, lowest 100%, α 0.60 -1.54 0.68 0.36 1.00 -0.65; 100% rests on samples worth 1 independent ones
200 K: E 0.0, F -0.2, S 0.015, C 0.001, lowest 100%, α 0.60 -1.54 0.68 0.36 1.00 -0.65; 100% rests on samples worth 1 independent ones
300 K: E +0.1, F -0.4, S 0.017, C 0.012, lowest 99%, α 0.60 -1.54 0.68 0.36 1.00 -0.65; 100% rests on samples worth 1 independent ones
450 K: E +0.6, F -0.7, S 0.032, C 0.087, lowest 87%, α 0.61 -1.50 0.68 0.36 1.00 -0.64; 98% rests on samples worth 1 independent ones
600 K: E +2.8, F -1.3, S 0.079, C 0.248, lowest 57%, α 0.61 -1.35 0.62 0.34 1.00 -0.58; 96% rests on samples worth 2 independent ones
750 K: E +6.7, F -2.8, S 0.146, C 0.348, lowest 25%, α 0.62 -1.18 0.53 0.30 1.00 -0.48; 96% rests on samples worth 4 independent ones
900 K: E +11.5, F -5.1, S 0.215, C 0.383, lowest 8.3%, α 0.64 -1.17 0.47 0.30 1.00 -0.41; 98% rests on samples worth 4 independent ones
1050 K: E +15.8, F -8.3, S 0.267, C 0.265, lowest 2.5%, α 0.65 -1.25 0.44 0.33 1.00 -0.37; 99% rests on samples worth 4 independent ones
1200 K: E +18.4, F -11.9, S 0.293, C 0.146, lowest 0.8%, α 0.65 -1.33 0.42 0.34 1.00 -0.34; 99% rests on samples worth 3 independent ones
1500 K: E +20.8, F -19.8, S 0.314, C 0.059, lowest 0.1%, α 0.65 -1.40 0.41 0.35 1.00 -0.30; 100% rests on samples worth 2 independent ones
1800 K: E +22.3, F -28.1, S 0.325, C 0.069, lowest under 0.05%, α 0.64 -1.43 0.40 0.34 0.99 -0.27; 100% rests on samples worth 2 independent ones

The lowest ordering of F1:
Pm; a 14.226, b 4.036, c 15.023, α 90.0, β 90.4, γ 90.0
Na 1a 0.377 0.000 0.119
Na 1a 0.170 0.000 0.327
Na 1b 0.059 0.500 0.472
Na 1a 0.437 0.000 0.802
Na 1a 0.668 0.000 0.344
Na 1b 0.550 0.500 0.195
Na 1b 0.529 0.500 0.459
Na 1a 0.879 0.000 0.531
Li 1b 0.183 0.500 0.636
Li 1b 0.037 0.500 0.218
Li 1a 0.378 0.000 0.469
Li 1b 0.879 0.500 0.089
Li 1b 0.704 0.500 0.054
Li 1a 0.873 0.000 0.221
Li 1a 0.710 0.000 0.935
Li 1a 0.840 0.000 0.804
In 1b 0.552 0.500 0.941
In 1b 0.350 0.500 0.313
In 1b 0.001 0.500 0.864
In 1b 0.254 0.500 0.802
In 1b 0.975 0.500 0.682
In 1a 0.121 0.000 0.950
In 1b 0.856 0.500 0.362
In 1a 0.636 0.000 0.730
In 1b 0.771 0.500 0.655
In 1b 0.392 0.500 0.637
Cu 1a 0.299 0.000 0.938
Cu 1b 0.241 0.500 0.039
Cu 1a 0.161 0.000 0.130
Cu 1a 0.206 0.000 0.526
Cu 1a 0.132 0.000 0.765
Cu 1a 0.900 0.000 0.973
Cu 1b 0.053 0.500 0.045
Cu 1a 0.707 0.000 0.156
Cu 1a 0.669 0.000 0.543
Cu 1b 0.695 0.500 0.824
P 1a 0.991 0.000 0.105
P 1b 0.217 0.500 0.194
P 1a 0.461 0.000 0.317
P 1b 0.272 0.500 0.480
P 1a 0.075 0.000 0.618
P 1b 0.371 0.500 0.940
P 1a 0.586 0.000 0.052
P 1b 0.756 0.500 0.216
P 1a 0.968 0.000 0.362
P 1b 0.724 0.500 0.484
P 1a 0.508 0.000 0.604
P 1b 0.821 0.500 0.924
Na has 3 to 6 P at 2.80–3.38 Å; Li has 2 to 4 P at 2.42–2.73 Å; In has 1 to 4 P at 2.57–2.99 Å; Cu has 1 to 3 P at 2.26–2.46 Å; In–Cu contacts of 2.54–2.59 Å.
Volume 17.97 Å³/atom. Energy 0.0 meV/atom.

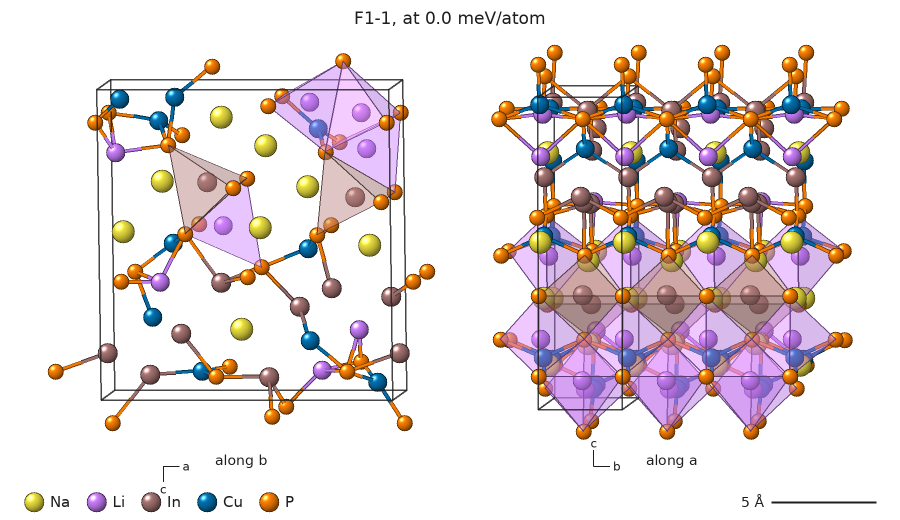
F1-1, at 0.0 meV/atom, seen along b (left) and along a (right), with its conventional cell outlined. Polyhedra are drawn round Li and In where four to nine neighbours enclose it, and the bonds of Na are left out.

The special quasirandom structure of F1, relaxed:
P1; a 4.086, b 13.888, c 16.780, α 101.3, β 90.0, γ 90.0
Na 0.501 0.639 0.119
Na 0.501 0.843 0.674
Na 0.988 0.896 0.113
Na 0.501 0.861 0.450
Na 0.001 0.124 0.196
Na 0.500 0.099 0.320
Na 0.000 0.084 0.456
Na 0.001 0.341 0.704
Li 0.002 0.015 0.740
Li 0.001 0.557 0.782
Li 0.001 0.364 0.215
Li 0.001 0.293 0.357
Li 0.500 0.453 0.493
Li 0.001 0.326 0.522
Li 0.501 0.177 0.761
Li 0.001 0.447 0.975
In 0.002 0.700 0.980
In 0.501 0.408 0.836
In 0.000 0.586 0.265
In 0.504 0.990 0.841
In 0.502 0.726 0.817
In 0.004 0.879 0.905
In 0.001 0.191 0.896
In 0.500 0.230 0.090
In 0.501 0.210 0.591
In 0.501 0.604 0.653
Cu 0.000 0.790 0.286
Cu 0.500 0.602 0.402
Cu 0.500 0.885 0.278
Cu 0.001 0.775 0.548
Cu 0.000 0.588 0.506
Cu 0.501 0.020 0.611
Cu 0.501 0.423 0.084
Cu 0.498 0.026 0.999
Cu 0.501 0.417 0.327
Cu 0.001 0.124 0.635
P 0.998 0.106 0.028
P 0.500 0.712 0.302
P 0.001 0.485 0.379
P 0.501 0.699 0.533
P 0.001 0.950 0.586
P 0.502 0.591 0.911
P 0.001 0.487 0.123
P 0.501 0.263 0.244
P 0.000 0.961 0.285
P 0.501 0.254 0.454
P 0.001 0.491 0.617
P 0.501 0.310 0.957
Na has 1 to 4 P at 2.78–3.42 Å (uncounted ones from 3.48); Li has 1 to 5 P at 2.44–3.43 Å (uncounted ones from 3.18); In has 1 to 4 P at 2.50–4.49 Å (uncounted ones from 4.06); Cu has 1 to 4 P at 2.26–2.60 Å; Cu–Cu contacts of 2.45–2.49 Å; In–Cu contacts of 2.55–2.60 Å.
Volume 19.45 Å³/atom. Energy +114.5 meV/atom.

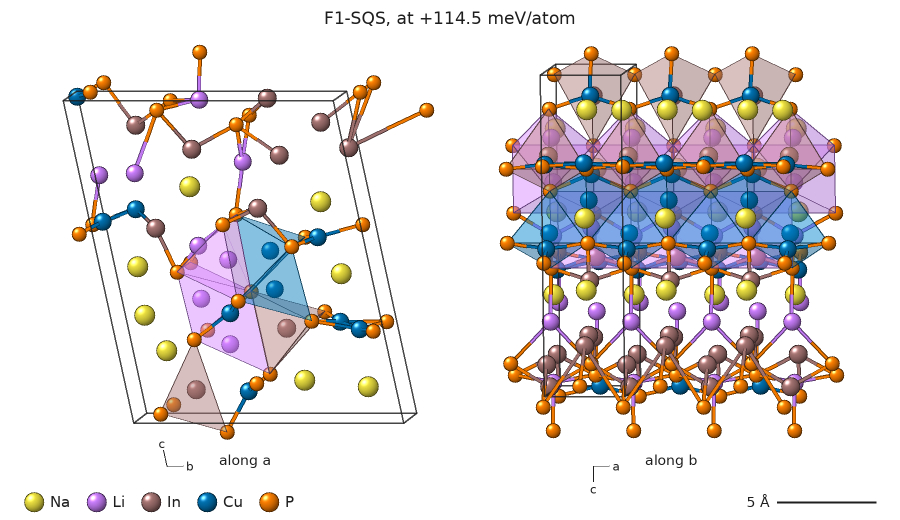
F1-SQS, at +114.5 meV/atom, seen along a (left) and along b (right), with its conventional cell outlined. Polyhedra are drawn round Li, In and Cu where four to nine neighbours enclose it, and the bonds of Na are left out.

## Competing phases

362 phases of these elements were relaxed in the same potential. They are known or predicted structures, some with an element swapped. The lowest mixture of them with the composition Na4Li4In5Cu5P6, by shares of the atoms, with formation energies in eV per atom:
0.0346 of InP (F-43m), -0.3184
0.2752 of In3Cu7 (P-1), -0.0717
0.0393 of NaCu2P2 (I4/mmm), -0.3115
0.1745 of Li3InP2 (I-42d), -0.6908
0.4764 of Na2LiInP2 (Cmce), -0.5795
The mixture's formation energy is -0.4396 and that of the lowest state of Na4Li4In5Cu5P6 is -0.3528 eV per atom, so the crystal lies 86.8 meV/atom above the mixture at 0 K, without zero-point energy. At 0 K in this potential, Na4Li4In5Cu5P6 is unstable against decomposition into InP, In3Cu7, NaCu2P2, Li3InP2 and Na2LiInP2. A competing phase that the list lacks would raise that height.

Other phases, with the space group that each started in, its formation energy in eV per atom and its height in meV per atom above that mixture's plane:
Li2CuP (P63/mmc) -0.618, +4
Li2CuP (P-3m1) -0.618, +4
InP (P63mc) -0.313, +5
InCu3 (P63/mmc) -0.053, +9
Cu (Fm-3m) 0.000, +10
InCu3 (Pmmn) -0.051, +10
Na3Cu3P2 (R-3m) -0.358, +12
Cu (P63/mmc) 0.003, +13
In3Cu10 (P63/m) -0.044, +14
In4Cu9 (P-43m) -0.058, +15
InCu2 (Fd-3m) -0.061, +18
Cu (P63/mmc) 0.008, +18
InCu5 (P-62m) -0.021, +24
InCu3 (I4/mmm) -0.038, +24
In7Cu10 (C2/m) -0.071, +24
InCu8 (I4/mmm) -0.006, +27
NaCu3P2 (C2/m) -0.232, +29
Na2CuP (Cmcm) -0.426, +30
InCu4 (Imma) -0.020, +31
NaCu4P2 (P42/mnm) -0.194, +32
NaCu4P2 (R-3m) -0.193, +32
LiInP (P-3m1) -0.519, +36
NaLi2Cu2P2 (R-3m) -0.480, +36
Na3InP2 (P21/c) -0.485, +39
In9Cu11 (P2/m) -0.064, +39
NaCu4P3 (P4/mmm) -0.211, +39
In9Cu11 (C2/m) -0.062, +41
Li5Cu4P6 (Immm) -0.472, +42
LiCu4P2 (P42/mnm) -0.231, +42
InCu7 (Fm-3m) 0.008, +44
LiCu2P (P-3m1) -0.322, +45
LiCu2P2 (I4/mmm) -0.331, +48
Cu3P (P63cm) -0.065, +48
Cu3P (I-43d) -0.063, +50
Cu3P (P-3c1) -0.063, +50
Li2CuP (Cmcm) -0.571, +51
NaCu5P2 (Immm) -0.146, +52
Cu8P (I4/mmm) -0.002, +54
NaCu6P2 (P4/mmm) -0.122, +55
InCu (C2/m) -0.056, +56
NaInP (C2/m) -0.386, +58
InCu (P6/mmm) -0.054, +59
LiCu3P2 (Immm) -0.257, +60
Li3Cu4P4 (Immm) -0.377, +61
LiCu19 (P-1) 0.000, +61
Li3Cu7P4 (C2/m) -0.282, +64
LiCu5P2 (Immm) -0.173, +67
NaIn6Cu6 (Immm) -0.089, +68
Li3P (P63/mmc) -0.808, +69
Li2CuP2 (C2/m) -0.511, +71
LiIn3Cu8 (R3m) -0.075, +72
LiCu4P3 (P4/mmm) -0.220, +72
LiCu15 (P4/mmm) 0.000, +73
Cu5P2 (Ibam) -0.053, +74
LiIn6Cu6 (Immm) -0.108, +76
Na3InP2 (Ibam) -0.446, +78
LiCu6P2 (P4/mmm) -0.136, +78
LiCu15 (P-6m2) 0.006, +79
In2Cu3 (P-3m1) -0.012, +80
Cu2P (Fm-3m) -0.065, +82
Cu3P (P-3m1) -0.030, +83
LiCu4P2 (Cmmm) -0.190, +84
LiCuP (P4/nmm) -0.399, +88
InCu2 (P63/mmc) 0.011, +90
Li3CuP3 (C2/m) -0.529, +94
LiCu11 (C2/m) -0.001, +94
NaIn3Cu8 (R3m) -0.020, +99
Li3P (Fm-3m) -0.778, +99
NaP (P21/c) -0.458, +100
In2Cu (Fm-3m) -0.046, +101
Li3Cu3P2 (R-3m) -0.390, +105
NaP (P212121) -0.452, +106
Li2P (P-62c) -0.710, +117
Na5P4 (C2/m) -0.451, +122
LiCu8 (P-1) -0.001, +122
LiP (P21/c) -0.602, +123
Na5CuP2 (P63/mmc) -0.417, +124
Li3P (P63/mcm) -0.753, +124
Li3InP2 (Ibam) -0.566, +124
LiInCu4 (F-43m) -0.089, +126
In2Cu (P4/mmm) -0.017, +130
CuP2 (P21/c) -0.154, +130
LiP (P212121) -0.593, +132
Na4P3 (Cmcm) -0.444, +134
NaLi2P (Fm-3m) -0.659, +134
Li27P10 (C2/m) -0.730, +135
LiCu7 (P-1) -0.002, +135
In3Cu2 (P-3m1) 0.004, +138
InCu (P63/mmc) 0.025, +138
Li5P4 (C2/m) -0.620, +139
NaP2 (C2/m) -0.373, +139
In7Cu3 (Im-3m) -0.011, +143
Li4P3 (Cmcm) -0.625, +144
Na3P7 (P212121) -0.355, +148
Li2P3 (C2/m) -0.514, +151
Na2LiP (P63/mmc) -0.559, +151
LiCu6 (R-3) -0.002, +154
Li2P (P-62m) -0.669, +158
LiP2 (P21/c) -0.461, +163
NaIn4Cu (Cmcm) -0.096, +166
LiIn2Cu2 (P-3m1) -0.129, +167
Li3P2 (Immm) -0.617, +169
NaIn2Cu (Cmcm) -0.109, +175
Na2P3 (Fddd) -0.356, +175
Na2P3 (Fmmm) -0.355, +175
LiCu5 (C2/m) -0.004, +176
InCu4P10 (R3m) -0.121, +177
In4Cu (P4/nbm) 0.006, +181
Na3P7 (P41) -0.320, +183
NaIn3Cu (P21/m) -0.082, +188
Cu2P3 (C2/m) -0.067, +190
Li3P7 (P212121) -0.412, +191
Na3P (P63cm) -0.434, +192
Na3P (P63/mmc) -0.433, +194
NaIn5Cu (P4/mmm) -0.060, +194
Na3P11 (Pbcn) -0.278, +202
Cu2P7 (C2/m) -0.127, +203
Na2In8Cu (P4/mmm) -0.079, +205
Li3Cu13 (Amm2) 0.004, +205
LiIn5Cu (P4/mmm) -0.095, +207
LiIn3Cu (P21/c) -0.130, +207
LiIn4Cu (I4/mcm) -0.109, +208
Na3P2 (Immm) -0.376, +209
Li3P4 (C2/m) -0.471, +211
LiCu4 (I4/m) 0.000, +213
NaIn3 (Pnma) -0.122, +214
In (I4/mmm) 0.000, +216
NaIn2 (Imma) -0.156, +219
In (P63/mmc) 0.004, +220
Li2In8Cu (P4/mmm) -0.124, +220
Na3In7 (R-3m) -0.138, +221
In (R-3m) 0.006, +222
NaIn5 (Cmmm) -0.073, +223
NaIn8 (I4/mmm) -0.046, +223
Cu3P11 (Cm) -0.108, +225
LiP2 (P21) -0.398, +226
NaIn7 (Fm-3m) -0.047, +228
NaIn4 (C2/m) -0.083, +228
Na3In11 (Immm) -0.088, +230
In (I-43m) 0.015, +230
LiIn12 (Im-3) -0.046, +232
NaIn3 (Pm-3m) -0.103, +233
NaIn3 (P63/mmc) -0.100, +236
NaIn4 (I4/mmm) -0.074, +237
Na3LiIn12 (P4/mmm) -0.119, +237
NaLiIn14 (Cmmm) -0.058, +238
Na2LiIn9 (P4/mmm) -0.124, +239
NaIn3 (I4/mmm) -0.096, +240
NaIn11 (P6/mmm) -0.016, +240
Li3P11 (Cm) -0.311, +240
NaIn6 (P4/nbm) -0.042, +242
Li3InCu8 (R3m) -0.040, +242
Na3P (Fm-3m) -0.383, +243
Na3In13 (Amm2) -0.062, +244
InP3 (R-3m) -0.126, +244
NaLi2In9 (P4/mmm) -0.146, +245
LiIn8 (I4/mmm) -0.060, +246
NaLi3In12 (P4/mmm) -0.152, +246
Li3In13 (P4/mmm) -0.121, +247
NaLi4In15 (P4/mmm) -0.155, +247
LiIn4 (P4/mmm) -0.131, +248
LiIn7 (Fm-3m) -0.069, +248
NaP5 (Pnma) -0.218, +249
LiIn3 (Pm-3m) -0.169, +250
Na3In8 (C2/m) -0.095, +252
LiIn5 (Cmmm) -0.099, +252
NaLiIn6 (P-6m2) -0.121, +256
NaLi2In6 (Immm) -0.193, +257
LiIn3 (I4/mmm) -0.162, +257
Na3In7 (C2/m) -0.101, +259
Na3Li2In9 (Immm) -0.176, +259
Na2LiIn8 (C2/m) -0.113, +264
Na2LiIn6 (P6/mmm) -0.148, +264
LiIn3 (P63/mmc) -0.154, +265
LiCu3 (I4/mmm) 0.001, +266
Na2In17 (R-3m) 0.002, +268
Li3In7 (C2/m) -0.191, +268
Li3In8 (C2/m) -0.169, +269
Li9In11Cu4 (Cmmm) -0.216, +270
LiCu3 (Pm-3m) 0.006, +271
Li5In6 (P-1) -0.313, +273
LiIn2 (Cmcm) -0.213, +274
Li3In4Cu (P4/mmm) -0.220, +274
LiCu3 (P63/mmc) 0.011, +275
Li2In2Cu (C2/m) -0.224, +275
LiIn2 (Pnma) -0.209, +277
LiP5 (Pna21) -0.245, +278
NaLi4In8 (I4/mmm) -0.225, +278
Na3In4 (R-3m) -0.142, +279
Li2In5 (P4/mbm) -0.168, +280
Li3In4 (Cm) -0.284, +280
LiIn6 (R-3m) -0.051, +281
NaIn (Fd-3m) -0.173, +282
Li4In5Cu (P4/mmm) -0.237, +283
Li2In7 (P-31m) -0.113, +283
NaP7 (I41/acd) -0.169, +286
Li3In2Cu2 (R-3m) -0.217, +288
Li3Cu8 (P-1) 0.002, +290
Li5In6Cu (Cmmm) -0.247, +290
Li3In5 (Cmmm) -0.230, +291
NaLiIn4 (Pmmm) -0.140, +291
LiIn (Pnma) -0.327, +296
LiP5 (Pnma) -0.227, +296
Li6In12Cu (R-3) -0.165, +297
Na4In5 (C2/m) -0.131, +297
Li2Cu7 (R-3m) 0.062, +298
Li2In3 (P4/m) -0.240, +301
NaIn (P63/mmc) -0.151, +305
Na2In3 (Pbcn) -0.102, +305
LiIn (Fd-3m) -0.313, +309
LiP7 (I41/acd) -0.186, +311
Li2In7 (Cm) -0.085, +312
Na8In11 (R-3c) -0.104, +314
LiIn (Pm-3m) -0.305, +318
Li4P (C2/m) -0.587, +320
Li5In6 (C2/m) -0.261, +324
Li3Cu7 (C2/m) 0.010, +326
CuP10 (P-1) -0.057, +327
NaLi4In5 (P4/mmm) -0.260, +329
Li3In14 (R3m) -0.029, +330
Na5In4 (P-3m1) -0.152, +330
Na6In7 (R-3m) -0.106, +330
Li5In4 (P-3m1) -0.337, +331
Li3In7 (R-3m) -0.126, +334
Li4In5 (C2/m) -0.243, +334
Li5In7 (C2/m) -0.217, +338
Na3In2Cu (Fd-3m) -0.081, +340
Li2Cu5 (C2/m) 0.040, +341
NaP7 (Pca21) -0.113, +342
NaLi5In6 (C2/m) -0.250, +344
NaP15 (P-1) -0.091, +347
LiCu2 (Fd-3m) -0.002, +348
LiP10 (P-1) -0.128, +348
Li3In4 (R-3m) -0.215, +349
Li2InCu (F-43m) -0.221, +350
Li8In11 (R-3c) -0.204, +354
NaIn (Cmce) -0.096, +360
Li3In2 (R-3m) -0.339, +364
Na3In2 (R-3m) -0.132, +371
LiP15 (P-1) -0.088, +371
NaLi2In2 (R-3m) -0.264, +373
Na4In3 (C2/m) -0.112, +377
CuP15 (P-1) -0.013, +382
Li4In3 (Immm) -0.297, +383
LiP5 (Pna21) -0.137, +385
Li4Cu7 (P1) 0.010, +390
NaLi6In5 (Immm) -0.268, +394
Li6In5 (Cmmm) -0.262, +397
Na7In5 (C2/m) -0.096, +399
Na3LiIn2 (Fd-3m) -0.176, +414
Li3Cu5 (Immm) 0.023, +415
Na2In (C2221) -0.116, +419
P (Cmce) 0.000, +421
Na2In (Cmcm) -0.112, +423
Li2Cu3 (P-1) 0.008, +425
P (P2/c) 0.006, +427
P (P-1) 0.009, +431
NaLi4In3 (I4/mmm) -0.250, +432
Li5In3 (Cmmm) -0.290, +434
Li2In (Cmcm) -0.322, +436
Na12LiIn6 (R-3) -0.108, +453
Li3Cu4 (R3) 0.013, +460
Li5Cu7 (C2/m) 0.031, +466
Na5In2 (C2/m) -0.086, +472
Li6Cu7 (R-3m) -0.007, +474
Li9In4 (C2/m) -0.301, +478
Li5Cu6 (P-1) 0.015, +489
Li2In (C2221) -0.264, +494
Na8In3 (R-3m) -0.070, +494
Na7In3 (C2/m) -0.056, +495
Li4Cu5 (I4/mmm) 0.038, +501
Li5In2 (R-3m) -0.289, +508
Li7In3 (C2/m) -0.268, +517
Na3In (I4/mmm) -0.052, +523
Na3In (Fm-3m) -0.046, +529
P (Pmna) 0.109, +531
LiCu (P63/mmc) 0.013, +532
LiCu (I41/amd) 0.013, +533
Na3In (P63/mmc) -0.040, +535
Li8In3 (R-3m) -0.272, +535
NaLi6Cu6 (Immm) 0.025, +558
Na13In3 (Fd-3m) -0.038, +567
Na7In2 (P-31m) -0.018, +570
Li3In (Fm-3m) -0.252, +574
Li4InCu (Cmcm) -0.148, +575
Li3In (I4/mmm) -0.249, +577
Na4In (Ibam) -0.022, +577
Na5In (Cmmm) -0.026, +589
Na6In (R-3m) -0.021, +606
Na13In2 (P-1) -0.019, +612
Li7In2 (P-3m1) -0.236, +613
Li5Cu4 (I4/mmm) 0.044, +620
Na7In (Fm-3m) -0.004, +631
Li4Cu3 (I4/mmm) 0.045, +637
Li4In (R-3m) -0.225, +641
Na13In (C2/m) -0.016, +645
Li13In3 (Fd-3m) -0.220, +657
Na15In (P-6m2) -0.003, +662
Li8Cu5 (I-43m) 0.027, +664
Li3Cu2 (Fdd2) 0.043, +665
Li2Cu (Fmmm) 0.005, +694
Na (Im-3m) 0.000, +695
Na (I-43d) 0.000, +695
Na (P63/mmc) 0.000, +695
Li5In (C2/m) -0.197, +696
Na15Li (P-6m2) 0.009, +725
Na13Li (C2/m) 0.017, +736
Na8Li (I4/mmm) 0.014, +746
Na7Li (Fm-3m) 0.019, +755
Na13Li2 (P-1) 0.016, +756
Na6Li (R-3m) 0.019, +762
Na5Li (Cmmm) 0.021, +772
NaLi6In (P-6m2) -0.107, +778
Na13Li3 (Amm2) 0.023, +781
Na7Li2 (P-31m) 0.029, +798
Na4Li (Cmmm) 0.037, +798
Li7In (Fm-3m) -0.124, +803
Na5Li2 (I4/mmm) 0.014, +805
Li3Cu (P21/m) 0.033, +807
Na3Li (Pm-3m) 0.031, +810
Na2Li (P4/nmm) 0.017, +823
Li8In (I4/mmm) -0.107, +832
Li4Cu (R-3m) 0.008, +833
Na5Li3 (P4/mmm) 0.034, +854
Li13Cu3 (Amm2) 0.038, +876
Li5Cu (Fmmm) 0.022, +881
Na5Li4 (C2/m) 0.042, +885
NaLi (P4/nmm) 0.024, +886
NaLi14In (P4/mmm) -0.050, +907
Li6Cu (P-1) 0.030, +914
Na3Li4 (I4/mmm) 0.029, +914
Li15In (P-6m2) -0.062, +916
Na4Li5 (I4/mmm) 0.038, +918
Li13Cu2 (P-1) 0.031, +924
Li7Cu (C2/m) 0.025, +927
Na2Li3 (R-3m) 0.043, +938
Li8Cu (I4/mmm) 0.028, +944
Na3Li5 (Amm2) 0.041, +945
Na2Li5 (I4/mmm) 0.015, +949
NaLi2 (I4/mmm) 0.033, +951
NaLi3 (P4/nmm) 0.014, +959
NaLi3 (P63/mmc) 0.036, +982
Na3Li8 (Immm) 0.045, +982
NaLi3 (I4/mmm) 0.039, +985
Li15Cu (P-6m2) 0.024, +989
Na2Li7 (P-31m) 0.036, +991
Na3Li13 (Amm2) 0.026, +992
NaLi5 (P-62m) 0.029, +1003
NaLi7 (I4/mmm) 0.021, +1008
NaLi8 (I4/mmm) 0.019, +1011
NaLi11 (P6/mmm) 0.018, +1019
Li (P63/mmc) 0.000, +1029
Li (R-3m) 0.000, +1029
Li (Fm-3m) 0.001, +1030
Li (Im-3m) 0.002, +1031

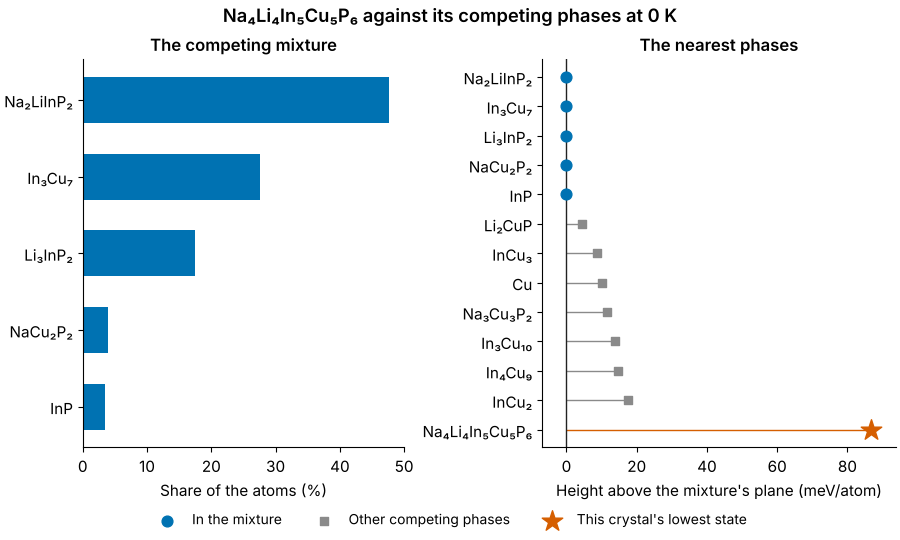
At 0 K the lowest state of Na4Li4In5Cu5P6 lies 86.8 meV/atom above the lowest mixture of the competing phases that were tried, which by shares of the atoms is 48% Na2LiInP2, 28% In3Cu7, 17% Li3InP2, 3.9% NaCu2P2 and 3.5% InP. On the right, the lowest form of each nearby phase is set against a plane through the mixture's energies.

## The polymorphs against temperature

A polymorph is one ordered structure, or one framework with all its orderings, and states of nearly the same structure count as one. Its free energy is its static energy, with the free energy of its own orderings if it has any, plus harmonic vibrations, which for a framework are interpolated between those of up to three orderings. The symmetry copies of a framework's lowest ordering don't count as entropy in it. Polymorphs don't mix: at each temperature the crystal takes the one of lowest free energy. The harmonic estimate flatters floppy frameworks, above all when hot, and knows nothing of melting. Orderings are worked out for only a few frameworks at most, so any other polymorph has no entropy of mixing, and its free energy is an upper bound.

The polymorphs in order of free energy at 300 K, with the space group (at a tolerance of its own, so it can differ from the other tables') and the volume in Å³/atom of the lowest state, and the energy in meV per atom above the products: static, and then the free energy at 100, 300, 600 and 900 K:
F1, Pm, 17.97: +86.8; +85.8, +83.8, +79.0, +67.8 (orderings of one framework)
S4, P1, 18.37: +89.2; +88.3, +86.5, +83.7, +81.1 (its lowest state is S3)
F1-8, Pm, 18.22: +91.5; +90.6, +88.8, +85.0, +77.6 (vibrations borrowed from the most alike state)
S19, Pm, 18.42: +95.1; +93.6, +90.2, +85.1, +80.2
S17, Pm, 18.79: +94.8; +93.3, +90.5, +86.1, +81.9
S23, Pm, 18.46: +96.0; +94.5, +91.5, +87.0, +82.6
S25, Pm, 18.77: +96.1; +94.8, +92.1, +88.0, +84.0
S34, Pm, 18.38: +96.9; +95.2, +92.3, +87.7, +83.3
S16, Pm, 18.45: +94.5; +94.2, +92.5, +90.1, +88.0
S42, Pm, 18.68: +97.4; +95.9, +92.7, +88.0, +83.4
S21, Pm, 18.13: +95.4; +94.8, +92.8, +90.1, +87.5
S60, P1, 18.57: +99.0; +97.0, +93.1, +87.2, +81.5
S37, Pm, 18.29: +97.0; +95.5, +93.2, +89.5, +85.9
S44, Pm, 18.54: +97.5; +96.2, +93.5, +89.4, +85.4
S31, Pm, 18.43: +96.5; +95.6, +93.5, +90.4, +86.6
S70, P1, 18.52: +99.7; +98.0, +94.8, +89.9, +85.1
S80, Pm, 18.72: +100.4; +98.6, +95.2, +90.1, +85.0
S736, Cm, 18.23: +116.3; +114.0, +110.6, +105.1, +99.6 (vibrations borrowed from the most alike state)
S748, Cm, 19.03: +116.6; +114.7, +111.0, +105.5, +100.0
S1179, Cm, 18.88: +125.3; +123.7, +120.6, +115.8, +111.1

Would Na4Li4In5Cu5P6 split into other compounds? At each temperature in K, its lowest polymorph, that polymorph's free energy in meV per atom above the products', so that it splits where this is positive, and the reaction:
0 (static): S1, +86.8; 53 Na4Li4In5Cu5P6 → 22 InP + 35 In3Cu7 + 10 NaCu2P2 + 37 Li3InP2 + 101 Na2LiInP2
100: F1, +85.8; 53 Na4Li4In5Cu5P6 → 101 Na2LiInP2 + 22 InP + 35 In3Cu7 + 10 NaCu2P2 + 37 Li3InP2
200: F1, +84.8; 53 Na4Li4In5Cu5P6 → 101 Na2LiInP2 + 22 InP + 35 In3Cu7 + 10 NaCu2P2 + 37 Li3InP2
300: F1, +83.8; 53 Na4Li4In5Cu5P6 → 101 Na2LiInP2 + 22 InP + 35 In3Cu7 + 10 NaCu2P2 + 37 Li3InP2
450: F1, +82.0; 53 Na4Li4In5Cu5P6 → 101 Na2LiInP2 + 22 InP + 35 In3Cu7 + 10 NaCu2P2 + 37 Li3InP2
600: F1, +79.0; 53 Na4Li4In5Cu5P6 → 101 Na2LiInP2 + 22 InP + 35 In3Cu7 + 10 NaCu2P2 + 37 Li3InP2
750: F1, +74.0; 53 Na4Li4In5Cu5P6 → 101 Na2LiInP2 + 22 InP + 35 In3Cu7 + 10 NaCu2P2 + 37 Li3InP2
900: F1, +67.8; 24 Na4Li4In5Cu5P6 → 48 Na2LiInP2 + 11 InP + 15 In3Cu7 + 16 Li3InP2 + 5 Cu3P

In this potential, at 100, 200, 300, 450, 600 and 750 K Na4Li4In5Cu5P6 is unstable, and would split into In3Cu7, InP, Li3InP2, Na2LiInP2 and NaCu2P2; at 900 K it is unstable, and would split into Cu3P, In3Cu7, InP, Li3InP2 and Na2LiInP2. The products are the lowest mixture of the competing phases at each temperature, as ordered harmonic solids or ideal gases at 1 bar. There are no liquids, so a temperature at which a gas appears is rough. They form no solid solutions, which flatters a hot crystal. Nothing here says how fast it would split. Among the products at 0 K, NaCu2P2, Li3InP2 and Na2LiInP2 came from a known structure with an element swapped.

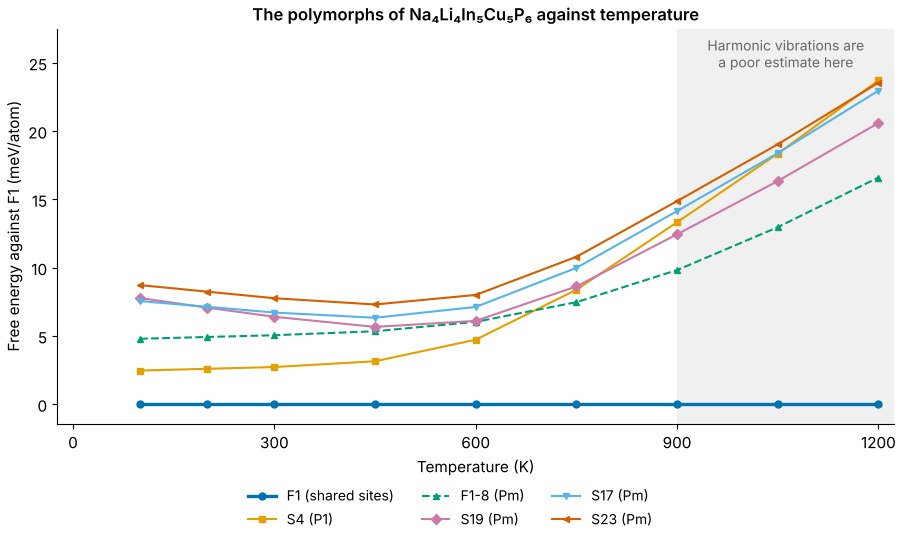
The free energies of the 6 polymorphs that come nearest to the lowest at some temperature up to 900 K, each with harmonic vibrations and any orderings of its own. The lowest is F1 from 100 to 900 K. The next is S4 at 300 K, 2.7 meV/atom higher, and F1-8 at 900 K, 9.8 meV/atom higher. Dashed lines are rough: F1-8 has a like state's vibrations.

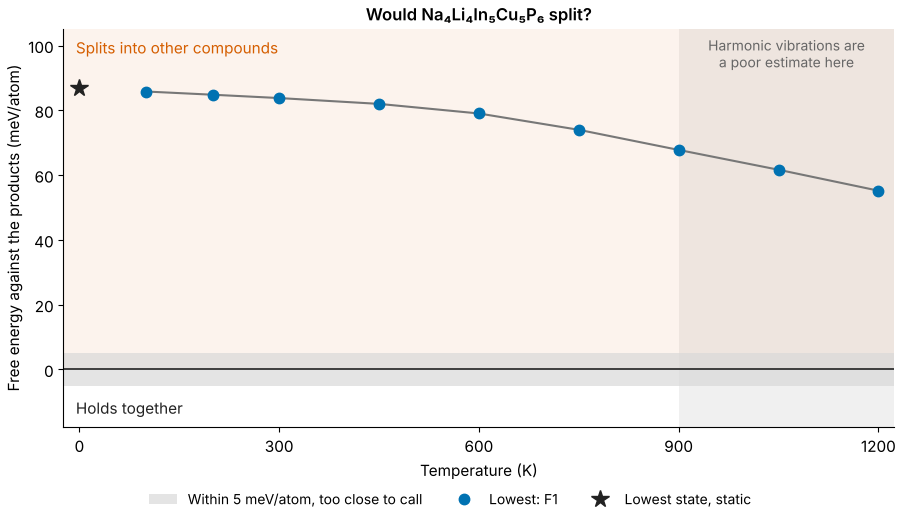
The free energy of the lowest polymorph against the lowest products at each temperature, in the learned potential with harmonic vibrations on both sides. It lies at +83.8 meV/atom at 300 K and +67.8 at 900 K. The products are In3Cu7, InP, Li3InP2, Na2LiInP2 and NaCu2P2 at 300 K, and Cu3P, In3Cu7, InP, Li3InP2 and Na2LiInP2 at 900 K. They form no solid solutions, and nothing is allowed to melt.
